# Isotope shifts of the vibrations: Rb3Er2Cl3O12, polymorph S9

The nominal charges in Rb3Er2Cl3O12 are Rb +1, Er +3, Cl +5 and O -2.

The modes are from r²SCAN+rVV10, in our DFT code. In the relaxation for the vibrations an atom moved by 0.95 Å, so this structure differs from the one that VASP relaxed. The log of the vibrations tells of the spins and the 4f electrons. The mode at 9 cm⁻¹ (A) can't be told from zero, as the noise in the force constants is worth up to 12 cm⁻¹ there. Such modes are left out below.

Changing an isotope changes the masses and leaves the force constants alone, so the shifts show which atoms each line belongs to. The dynamical matrix was built again from the force constants that were calculated for the vibrations at Γ, with each of the elements below in turn given another mass, and modes were paired by the overlap of their eigenvectors. A star marks a pair whose squared overlap is under 0.7, where the new mass mixes neighbouring modes and the shift means little. The masses are physical constants.

| Element | Usual mass (amu) | Substituted mass (amu) |
| --- | --- | --- |
| O | 15.999 | 17.999 |
| Cl | 35.450 | 36.966 |
| Rb | 85.468 | 86.909 |

| cm⁻¹ | Symmetry | O's share (%), and shift with ¹⁸O (cm⁻¹) | Cl's share (%), and shift with ³⁷Cl (cm⁻¹) | Rb's share (%), and shift with ⁸⁷Rb (cm⁻¹) |
| --- | --- | --- | --- | --- |
| 16.6 | A | 89, -0.84 | 1, 0.00 | 3, 0.00 |
| 21.9 | A | 64, -0.85 | 6, -0.03 | 17, -0.03 |
| 24.5 | A | 68, -1.03 | 8, -0.04 | 23, -0.05 |
| 26.4 | A | 60, -0.83 | 10, -0.05 | 29, -0.06 |
| 30.2 | A | 74, -1.31 | 5, -0.03 | 18, -0.05 |
| 32.0 | A | 92, -1.69 | 2, -0.01 | 6, -0.01 |
| 35.2 | A | 76, -1.61 | 5, -0.04 | 18, -0.05 |
| 37.4 | A | 88, -1.92 | 2, -0.02 | 9, -0.03 |
| 38.6 | A | 51, -1.46 | 9, -0.07 | 38, -0.12 |
| 40.0 | A | 68, -1.22 | 6, -0.05 | 22, -0.07 |
| 41.0 | A | 46, -1.50* | 7, -0.06 | 34, -0.12 |
| 42.2 | A | 82, -1.63* | 3, -0.03 | 12, -0.04 |
| 45.4 | A | 30, -0.86 | 17, -0.16 | 50, -0.19 |
| 47.5 | A | 62, -1.66 | 6, -0.06 | 26, -0.10 |
| 48.7 | A | 71, -2.22 | 3, -0.04 | 22, -0.10 |
| 49.6 | A | 20, -0.62 | 19, -0.20 | 57, -0.23 |
| 51.5 | A | 62, -1.84 | 7, -0.07 | 28, -0.12 |
| 53.0 | A | 46, -1.66 | 10, -0.11 | 42, -0.19 |
| 53.9 | A | 46, -1.68* | 8, -0.09 | 40, -0.18 |
| 54.8 | A | 53, -1.43* | 9, -0.10 | 35, -0.16 |
| 56.6 | A | 56, -1.52 | 8, -0.10 | 33, -0.15 |
| 58.8 | A | 79, -2.81 | 3, -0.04 | 16, -0.08 |
| 59.0 | A | 40, -2.01* | 10, -0.13 | 46, -0.24 |
| 60.2 | A | 49, -1.21* | 8, -0.10 | 37, -0.17 |
| 62.0 | A | 60, -2.04 | 6, -0.08 | 32, -0.17 |
| 62.9 | A | 61, -2.15 | 7, -0.10 | 30, -0.16 |
| 66.5 | A | 89, -3.43 | 3, -0.04 | 8, -0.05 |
| 67.3 | A | 37, -1.43 | 13, -0.18 | 48, -0.26 |
| 68.9 | A | 84, -3.48 | 3, -0.05 | 12, -0.08 |
| 69.0 | A | 57, -2.24* | 9, -0.13 | 32, -0.17 |
| 71.0 | A | 80, -2.87 | 3, -0.05 | 16, -0.10 |
| 72.3 | A | 19, -0.57 | 17, -0.26 | 59, -0.35 |
| 74.2 | A | 18, -0.94* | 32, -0.51 | 44, -0.28 |
| 77.1 | A | 36, 0.07* | 14, -0.26 | 45, -0.34 |
| 77.8 | A | 55, -4.09* | 9, -0.12 | 34, -0.18 |
| 80.7 | A | 69, -2.87* | 2, -0.03 | 24, -0.18 |
| 81.2 | A | 84, -4.56* | 2, -0.03 | 12, -0.07 |
| 83.7 | A | 96, -4.52 | 1, -0.01 | 3, -0.02 |
| 87.9 | A | 45, -2.78 | 4, -0.08 | 29, -0.22 |
| 88.2 | A | 87, -4.35 | 1, -0.03 | 10, -0.07 |
| 88.9 | A | 32, 0.12* | 8, -0.14 | 21, -0.16 |
| 91.4 | A | 87, -5.11* | 3, -0.05 | 4, -0.03 |
| 93.3 | A | 87, -5.13* | 3, -0.06 | 7, -0.06 |
| 96.1 | A | 86, -5.02 | 1, -0.03 | 6, -0.05 |
| 97.3 | A | 36, -0.19* | 24, -0.50 | 18, -0.15 |
| 98.0 | A | 94, -5.31 | 1, -0.01 | 5, -0.04 |
| 98.6 | A | 53, -4.57* | 8, -0.17 | 18, -0.15 |
| 100.4 | A | 81, -5.72* | 2, -0.04 | 12, -0.10 |
| 101.5 | A | 59, -0.34* | 5, -0.10 | 21, -0.18 |
| 102.4 | A | 82, -5.57* | 3, -0.06 | 9, -0.07 |
| 105.0 | A | 65, -6.61* | 10, -0.34 | 18, -0.18 |
| 105.3 | A | 52, -1.98* | 12, -0.14 | 23, -0.17 |
| 109.1 | A | 41, -3.87* | 8, -0.21 | 9, -0.08 |
| 111.3 | A | 55, -2.01* | 14, -0.35 | 13, -0.12 |
| 112.4 | A | 71, -5.76 | 7, -0.19 | 11, -0.11 |
| 114.2 | A | 34, 0.02* | 25, -0.74 | 20, -0.19 |
| 115.9 | A | 17, -0.51 | 31, -0.68 | 31, -0.29 |
| 117.4 | A | 45, -6.31* | 23, -0.49 | 14, -0.13 |
| 118.5 | A | 44, -1.09* | 5, -0.13 | 5, -0.05 |
| 122.8 | A | 6, -0.51 | 54, -1.33 | 27, -0.27 |
| 124.5 | A | 79, -6.38* | 13, -0.76* | 5, -0.05 |
| 126.0 | A | 26, -0.32* | 52, -0.95* | 16, -0.16 |
| 127.4 | A | 8, -0.73 | 30, -1.19 | 8, -0.09 |
| 129.0 | A | 3, -0.21 | 51, -1.02 | 23, -0.24 |
| 130.8 | A | 90, -7.44* | 5, -0.14 | 2, -0.03 |
| 131.3 | A | 6, 0.15 | 67, -1.89 | 22, -0.24 |
| 132.5 | A | 8, -0.35 | 36, -0.97 | 17, -0.19 |
| 135.0 | A | 92, -7.52* | 6, -0.13 | 2, -0.02 |
| 139.3 | A | 2, -0.15 | 68, -1.97 | 18, -0.21 |
| 140.2 | A | 5, -0.38 | 60, -1.60 | 9, -0.10 |
| 152.2 | A | 71, -7.86 | 21, -1.02 | 8, -0.11 |
| 154.4 | A | 7, -0.67 | 76, -2.42 | 8, -0.10 |
| 155.4 | A | 23, -0.72 | 56, -1.54 | 21, -0.27 |
| 158.1 | A | 6, -0.24 | 71, -2.22 | 22, -0.29 |
| 160.0 | A | 4, -0.40 | 75, -2.50 | 16, -0.21 |
| 161.1 | A | 2, -0.11 | 76, -2.52 | 21, -0.28 |
| 163.9 | A | 1, -0.12 | 76, -2.56 | 20, -0.27 |
| 166.5 | A | 2, -0.26 | 81, -2.77 | 12, -0.16 |
| 171.2 | A | 1, -0.18 | 81, -2.90 | 10, -0.14 |
| 180.8 | A | 12, -1.71 | 11, -0.98* | 2, -0.03 |
| 183.3 | A | 4, -0.89 | 70, -2.27* | 3, -0.05 |
| 187.6 | A | 25, -3.30* | 16, -0.41 | 2, -0.04 |
| 193.7 | A | 8, -2.21 | 78, -3.16 | 4, -0.06 |
| 199.9 | A | 64, -6.09 | 5, -0.19 | 1, -0.02 |
| 204.6 | A | 77, -7.67 | 6, -0.25 | 2, -0.03 |
| 218.0 | A | 12, -1.31 | 4, -0.16 | 2, -0.03 |
| 249.6 | A | 94, -13.38 | 1, -0.07 | 0, 0.00 |
| 264.2 | A | 86, -12.81 | 1, -0.03 | 0, 0.00 |
| 270.9 | A | 90, -13.84 | 1, -0.05 | 0, 0.00 |
| 302.6 | A | 98, -16.89 | 0, 0.00 | 0, 0.00 |
| 337.2 | A | 96, -18.48 | 0, -0.02 | 0, 0.00 |
| 338.8 | A | 96, -18.60 | 0, -0.02 | 0, 0.00 |
| 357.3 | A | 96, -19.54 | 1, -0.04 | 0, 0.00 |
| 358.2 | A | 94, -19.17 | 0, -0.01 | 0, 0.00 |
| 379.3 | A | 89, -19.15 | 0, -0.03 | 0, 0.00 |
| 386.0 | A | 96, -21.14 | 0, -0.01 | 0, -0.01 |
| 402.9 | A | 96, -22.17 | 0, -0.01 | 0, 0.00 |
| 406.3 | A | 96, -22.26 | 0, -0.02 | 0, 0.00 |
| 425.8 | A | 97, -23.65 | 0, -0.03 | 0, 0.00 |
| 426.7 | A | 95, -23.05 | 0, -0.02 | 0, 0.00 |
| 474.6 | A | 97, -26.33 | 0, -0.01 | 0, 0.00 |
| 488.7 | A | 93, -25.85 | 0, -0.02 | 0, 0.00 |
| 510.7 | A | 98, -28.70 | 0, -0.01 | 0, -0.01 |
| 518.8 | A | 97, -28.72 | 0, -0.04 | 0, 0.00 |
| 581.4 | A | 99, -32.91 | 0, -0.02 | 0, 0.00 |
| 586.0 | A | 99, -33.05 | 0, -0.02 | 0, 0.00 |
| 850.4 | A | 100, -48.63 | 0, 0.00 | 0, 0.00 |
| 853.7 | A | 100, -48.82 | 0, 0.00 | 0, 0.00 |
| 1572.9 | A | 100, -89.97 | 0, 0.00 | 0, 0.00 |
| 1582.4 | A | 100, -90.51 | 0, 0.00 | 0, 0.00 |
| 1584.1 | A | 100, -90.61 | 0, 0.00 | 0, 0.00 |
| 1594.4 | A | 100, -91.20 | 0, 0.00 | 0, 0.00 |
| 1595.8 | A | 100, -91.28 | 0, 0.00 | 0, 0.00 |
| 1602.1 | A | 100, -91.64 | 0, 0.00 | 0, 0.00 |
| 1604.2 | A | 100, -91.76 | 0, 0.00 | 0, 0.00 |
| 1614.0 | A | 100, -92.32 | 0, 0.00 | 0, 0.00 |

For a small change of mass, or a mode that the element dominates, and unless the mode mixes with a near one of its own symmetry, a shift is close to ω[√(1 − s(1 − m/m′)) − 1], where m and m′ are the two masses and s is the element's share of the kinetic energy. That is exact for a diatomic molecule, and for any mode to first order in the change of mass. For the mode at 1614 cm⁻¹ (A) with ¹⁸O that is 1614.0 × [√(1 − 1.000 × 0.1111) − 1] = -92.32 cm⁻¹, against -92.32 from the whole matrix. The shifts are harmonic, and leave out the change of volume and the disorder of a mixture of isotopes.

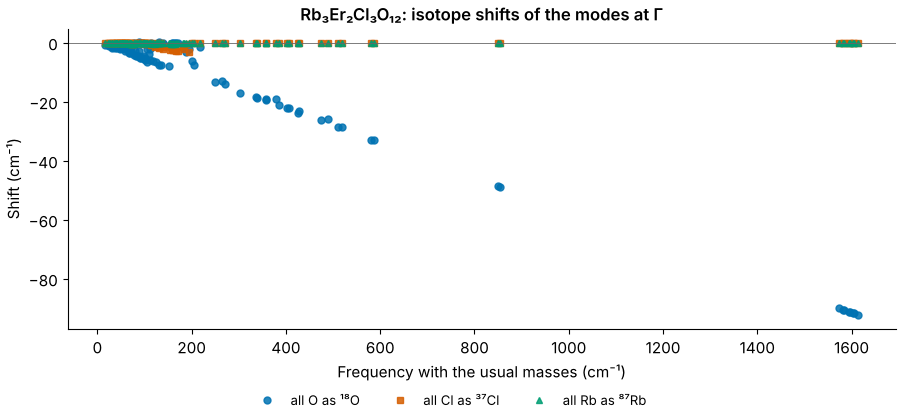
How far each real mode at Γ of polymorph S9 of Rb3Er2Cl3O12 moves when all atoms of one element are given another isotope's mass.
